# Permittivity and Born charges: Se4Si3Cl4, polymorph S1

The nominal charges in Se4Si3Cl4 are Se +4, Si -4 and Cl -1.

## The electrons' response

A steady field polarises the electrons while the nuclei stay where they are. Density-functional perturbation theory gives that response, local fields included, here in r²SCAN in our DFT code, starting from a mesh of 3×3×2 k-points. The cell is the one that was relaxed for the vibrations, in r²SCAN+rVV10, and the axes are its Cartesian ones. The gap in this run is 3.04 eV.

It returned the following, as our script lays it out, with the sites numbered from 0 in the order Si1, Si2, Si3, Si4, Si5, Si6, Cl1, Cl2, Cl3, Cl4, Cl5, Cl6, Cl7, Cl8, Se1, Se2, Se3, Se4, Se5, Se6, Se7, Se8.

```
  ε∞ (high-frequency dielectric tensor):
        4.214906     0.015905     0.087464
        0.015905     3.981349     0.000034
        0.087464     0.000034     3.148474
  Born effective charges Z* (e; rows j = field, columns β = displacement):
    site 0:
          2.733259     0.788035     0.265992
         -0.620184     2.655049    -1.086993
          0.213457    -0.407950     1.058658
    site 1:
          2.702678    -0.759841     0.257560
          0.644779     2.663906     1.104930
          0.205940     0.413239     1.065800
    site 2:
          2.622995     0.039206     0.091484
          0.068079     2.749749     0.015822
         -0.057128     0.051381     3.278693
    site 3:
          2.622995     0.039206     0.091484
          0.068079     2.749749     0.015822
         -0.057128     0.051381     3.278693
    site 4:
          2.733259     0.788035     0.265992
         -0.620184     2.655049    -1.086993
          0.213457    -0.407950     1.058658
    site 5:
          2.702678    -0.759841     0.257560
          0.644779     2.663906     1.104930
          0.205940     0.413239     1.065800
    site 6:
         -0.327403    -0.002320    -0.114112
         -0.005645    -0.358493    -0.030277
         -0.062153    -0.054704    -1.664810
    site 7:
         -0.554727    -0.342267     0.166908
         -0.364316    -1.035977     0.276878
          0.235308     0.354802    -0.607239
    site 8:
         -0.550862     0.302883     0.158875
          0.335977    -1.005685    -0.259730
          0.242695    -0.343606    -0.591645
    site 9:
         -1.220412    -0.005368    -0.298399
         -0.030956    -0.376080    -0.014255
         -0.363146    -0.015210    -0.560842
    site 10:
         -0.550862     0.302883     0.158875
          0.335977    -1.005685    -0.259730
          0.242695    -0.343606    -0.591645
    site 11:
         -1.220412    -0.005368    -0.298399
         -0.030956    -0.376080    -0.014255
         -0.363146    -0.015210    -0.560842
    site 12:
         -0.554727    -0.342267     0.166908
         -0.364316    -1.035977     0.276878
          0.235308     0.354802    -0.607239
    site 13:
         -0.327403    -0.002320    -0.114112
         -0.005645    -0.358493    -0.030277
         -0.062153    -0.054704    -1.664810
    site 14:
         -0.719915    -0.018973    -0.195499
          0.318611    -1.348851     0.436991
         -0.144474     0.178659    -0.629235
    site 15:
         -0.709141     0.018270    -0.126189
         -0.332557    -1.339130    -0.465980
         -0.100699    -0.210578    -0.657425
    site 16:
         -0.719915    -0.018973    -0.195499
          0.318611    -1.348851     0.436991
         -0.144474     0.178659    -0.629235
    site 17:
         -0.709141     0.018270    -0.126189
         -0.332557    -1.339130    -0.465980
         -0.100699    -0.210578    -0.657425
    site 18:
         -1.994486    -0.627798    -0.123752
         -0.605348    -1.305510     0.207209
         -0.104774     0.151724    -0.374142
    site 19:
         -1.981984     0.608173    -0.082868
          0.591562    -1.298978    -0.184595
         -0.065025    -0.117756    -0.317812
    site 20:
         -1.981984     0.608173    -0.082868
          0.591562    -1.298978    -0.184595
         -0.065025    -0.117756    -0.317812
    site 21:
         -1.994486    -0.627798    -0.123752
         -0.605348    -1.305510     0.207209
         -0.104774     0.151724    -0.374142
  Z* charge neutrality: 0.00271907 e pre-enforcement
  ε∞ is read to err by 0.004748, Z* by 0.009636 e
```

This build chooses its own k-points for the field. Its relative estimates, times the values, put the error of ε∞ at 0.00475 and that of the charges at 0.00964 e.

The principal values of the electronic permittivity ε∞ are 3.141, 3.980 and 4.223, with a mean of 3.782. Their square roots, 1.772, 1.995 and 2.055, are the refractive indices well below the gap and above the vibrations.

## Born charges

A Born charge Z*(αβ) is the dipole along α that appears for each Å that the atom moves along β, which is also the force along β in a field along α. The charges have to sum to zero over the cell. Our DFT code's raw ones missed that by 0.0027 e, which it took off itself. The printed tensors come to the following in e, for one atom of each site:

| Site | Atoms | Mean | Principal values of the symmetric part |
| --- | --- | --- | --- |
| Si1 | 2 | 2.149 | 0.73 2.76 2.95 |
| Si2 | 2 | 2.144 | 0.73 2.73 2.97 |
| Si3 | 2 | 2.884 | 2.60 2.77 3.28 |
| Cl1 | 2 | -0.784 | -1.67 -0.36 -0.32 |
| Cl2 | 2 | -0.733 | -1.40 -0.44 -0.36 |
| Cl3 | 2 | -0.716 | -1.34 -0.44 -0.36 |
| Cl4 | 2 | -0.719 | -1.36 -0.42 -0.37 |
| Se1 | 2 | -0.899 | -1.51 -0.72 -0.46 |
| Se2 | 2 | -0.902 | -1.52 -0.68 -0.51 |
| Se5 | 2 | -1.225 | -2.36 -1.01 -0.30 |
| Se6 | 2 | -1.200 | -2.33 -0.99 -0.28 |

The mean Born charges are +2.39 on Si (nominally -4), -0.74 on Cl (nominally -1) and -1.06 on Se (nominally +4). A Born charge differs from the ion's own charge because electrons shift along the bonds as their lengths change. The nominal charges are only those assumed for the formula, and needn't be the ions' own.

## The lattice's part

In a slow field the ions move too, along the modes that were calculated for the vibrations at Γ. A mode with the mass-weighted eigenvector e has the dipole p(α) = Σ Z*(αβ) e(β)/√m, summed over the atoms, and adds 4π(e²/4πε₀) p(α) p(β)/(V ω²) to the permittivity, where e²/4πε₀ = 14.400 eV Å.

For the mode that adds most, at 371 cm⁻¹ (Au), |p|² is 1.30750 e²/amu, ω² is 0.50637 eV/Å²/amu and V is 605.69 Å³. So it adds 4π × 14.400 × 1.30750/(605.69 × 0.50637) = 0.771 to the trace, or 0.257 to the mean. All the real modes that carry a dipole follow.

| cm⁻¹ | Symmetry | Dipole p (e/√amu) | Δε xx | yy | zz | yz | xz | xy | Mean |
| --- | --- | --- | --- | --- | --- | --- | --- | --- | --- |
| 19.5 | Au | -0.0035 0.0012 -0.0003 | 0.003 | 0.000 | 0.000 | 0.000 | 0.000 | -0.001 | 0.001 |
| 29.3 | Au | 0.0018 0.0048 0.0027 | 0.000 | 0.002 | 0.001 | 0.001 | 0.000 | 0.001 | 0.001 |
| 52.2 | Au | -0.0012 0.0016 -0.0188 | 0.000 | 0.000 | 0.011 | -0.001 | 0.001 | 0.000 | 0.004 |
| 56.3 | Au | -0.0010 0.0006 0.0053 | 0.000 | 0.000 | 0.001 | 0.000 | 0.000 | 0.000 | 0.000 |
| 58.8 | Au | 0.0017 0.0030 0.0026 | 0.000 | 0.000 | 0.000 | 0.000 | 0.000 | 0.000 | 0.000 |
| 62.1 | Au | 0.0092 -0.0038 -0.0041 | 0.002 | 0.000 | 0.000 | 0.000 | -0.001 | -0.001 | 0.001 |
| 72.1 | Au | 0.0032 0.0052 -0.0021 | 0.000 | 0.000 | 0.000 | 0.000 | 0.000 | 0.000 | 0.000 |
| 74.8 | Au | -0.0402 -0.0044 -0.0238 | 0.024 | 0.000 | 0.008 | 0.002 | 0.014 | 0.003 | 0.011 |
| 80.4 | Au | -0.0032 -0.0001 -0.0058 | 0.000 | 0.000 | 0.000 | 0.000 | 0.000 | 0.000 | 0.000 |
| 101.1 | Au | -0.0009 0.1047 0.0043 | 0.000 | 0.087 | 0.000 | 0.004 | 0.000 | -0.001 | 0.029 |
| 109.0 | Au | 0.0584 0.0075 -0.0131 | 0.023 | 0.000 | 0.001 | -0.001 | -0.005 | 0.003 | 0.008 |
| 134.3 | Au | -0.1386 -0.0021 0.0142 | 0.086 | 0.000 | 0.001 | 0.000 | -0.009 | 0.001 | 0.029 |
| 152.8 | Au | 0.0081 0.0063 -0.0083 | 0.000 | 0.000 | 0.000 | 0.000 | 0.000 | 0.000 | 0.000 |
| 156.6 | Au | 0.0140 -0.0010 -0.0083 | 0.001 | 0.000 | 0.000 | 0.000 | 0.000 | 0.000 | 0.000 |
| 170.3 | Au | 0.0081 -0.0121 0.0108 | 0.000 | 0.000 | 0.000 | 0.000 | 0.000 | 0.000 | 0.000 |
| 204.0 | Au | 0.0037 0.0066 -0.0565 | 0.000 | 0.000 | 0.006 | -0.001 | 0.000 | 0.000 | 0.002 |
| 213.1 | Au | 0.0129 0.1857 0.0376 | 0.000 | 0.062 | 0.003 | 0.012 | 0.001 | 0.004 | 0.022 |
| 217.4 | Au | -0.1494 -0.0223 0.0457 | 0.038 | 0.001 | 0.004 | -0.002 | -0.012 | 0.006 | 0.014 |
| 219.0 | Au | -0.0495 0.0542 -0.1526 | 0.004 | 0.005 | 0.039 | -0.014 | 0.013 | -0.005 | 0.016 |
| 219.4 | Au | 0.0475 -0.0682 -0.0846 | 0.004 | 0.008 | 0.012 | 0.010 | -0.007 | -0.005 | 0.008 |
| 371.1 | Au | 1.1417 0.0617 -0.0150 | 0.769 | 0.002 | 0.000 | -0.001 | -0.010 | 0.042 | 0.257 |
| 384.1 | Au | 0.0595 -1.0932 -0.0048 | 0.002 | 0.658 | 0.000 | 0.003 | 0.000 | -0.036 | 0.220 |
| 413.6 | Au | 0.0000 0.0057 0.0142 | 0.000 | 0.000 | 0.000 | 0.000 | 0.000 | 0.000 | 0.000 |
| 432.5 | Au | 0.0063 0.3106 -0.0050 | 0.000 | 0.042 | 0.000 | -0.001 | 0.000 | 0.001 | 0.014 |
| 441.0 | Au | 0.0692 0.0177 0.2543 | 0.002 | 0.000 | 0.027 | 0.002 | 0.007 | 0.001 | 0.010 |
| 467.3 | Au | -0.0238 -0.3773 0.0170 | 0.000 | 0.053 | 0.000 | -0.002 | 0.000 | 0.003 | 0.018 |
| 492.4 | Au | 0.2292 0.0189 0.4845 | 0.018 | 0.000 | 0.079 | 0.003 | 0.037 | 0.001 | 0.032 |
| 589.8 | Au | 0.0842 0.8032 0.0280 | 0.002 | 0.151 | 0.000 | 0.005 | 0.001 | 0.016 | 0.051 |
| 595.4 | Au | -0.7757 0.0676 0.0818 | 0.138 | 0.001 | 0.002 | 0.001 | -0.015 | -0.012 | 0.047 |
| 614.6 | Au | -0.0690 0.0225 -0.9404 | 0.001 | 0.000 | 0.190 | -0.005 | 0.014 | 0.000 | 0.064 |

With ε∞, the static permittivity is:

```
5.332  0.037  0.116
0.037  5.056  0.016
0.116  0.016  3.535
```

Its principal values are 3.53, 5.05 and 5.34, with a mean of 4.64, of which the lattice gives 19%. It is the value at fixed cell shape, harmonic and at 0 K.

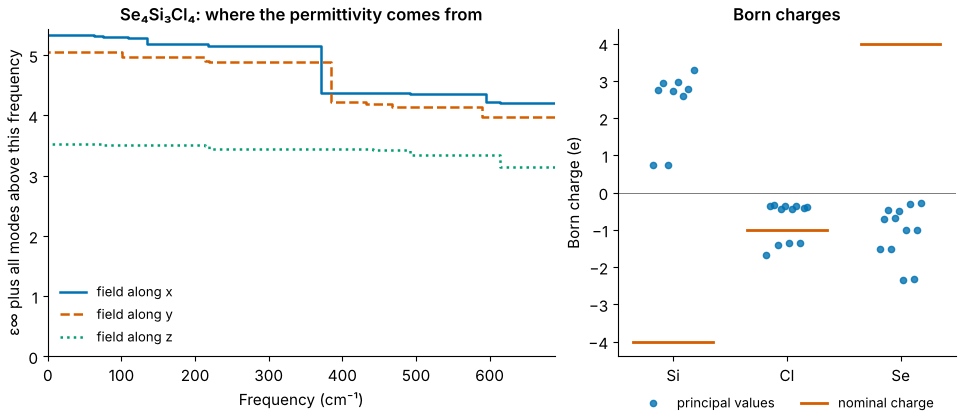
Left: the diagonal entries of the permittivity of polymorph S1 of Se4Si3Cl4, as ε∞ plus what each real polar mode adds, summed from the highest mode down, so that they reach the static values at zero frequency. Right: the three principal values of the Born charge of each site, by element.

## Longitudinal modes

A long longitudinal wave of polarisation carries its own field, which stiffens it. For a wave along the unit vector q, the dynamical matrix gains 4π(e²/4πε₀) (q·p)(q·p)′/(V q·ε∞·q) between any two polar modes. The table has the polar modes' frequencies in cm⁻¹, in order, without that field and for waves along each axis. A row needn't be one mode throughout, since the field mixes them.

| No field | q along x | q along y | q along z |
| --- | --- | --- | --- |
| 19.5 | 19.5 | 19.5 | 19.5 |
| 29.3 | 29.3 | 29.3 | 29.3 |
| 52.2 | 52.2 | 52.2 | 52.3 |
| 56.3 | 56.3 | 56.3 | 56.3 |
| 58.8 | 58.8 | 58.8 | 58.8 |
| 62.1 | 62.1 | 62.1 | 62.1 |
| 72.1 | 72.1 | 72.1 | 72.1 |
| 74.8 | 74.9 | 74.8 | 74.9 |
| 80.4 | 80.4 | 80.4 | 80.4 |
| 101.1 | 101.1 | 101.9 | 101.1 |
| 109.0 | 109.3 | 109.0 | 109.1 |
| 134.3 | 135.4 | 134.3 | 134.3 |
| 152.8 | 152.8 | 152.8 | 152.8 |
| 156.6 | 156.6 | 156.6 | 156.6 |
| 170.3 | 170.3 | 170.3 | 170.3 |
| 204.0 | 204.0 | 204.0 | 204.2 |
| 213.1 | 213.1 | 214.3 | 213.1 |
| 217.4 | 218.0 | 217.4 | 217.4 |
| 219.0 | 219.1 | 219.1 | 219.3 |
| 219.4 | 219.6 | 219.7 | 220.8 |
| 371.1 | 384.0 | 371.1 | 371.1 |
| 384.1 | 401.6 | 409.3 | 384.1 |
| 413.6 | 413.6 | 413.6 | 413.6 |
| 432.5 | 432.5 | 436.2 | 432.5 |
| 441.0 | 441.2 | 441.0 | 442.5 |
| 467.3 | 467.3 | 471.6 | 467.3 |
| 492.4 | 493.6 | 492.4 | 497.8 |
| 589.8 | 589.9 | 595.3 | 589.8 |
| 595.4 | 606.4 | 602.9 | 595.5 |
| 614.6 | 614.8 | 614.6 | 633.9 |

The Lyddane–Sachs–Teller relation checks the bookkeeping: the product of the squared frequencies with the field, over that without it, has to equal ε(0)/ε∞ along q. Along x the product is 1.265, and 5.332/4.215 = 1.265. Along y the product is 1.270, and 5.056/3.981 = 1.270. Along z the product is 1.123, and 3.535/3.148 = 1.123.

Over all directions the highest polar vibration reaches 634 cm⁻¹, against 615 without the field.

## Error bars

The mean of ε∞ is 3.78 ± 0.01. Worked out again, it changes by 0.005 with ε∞ raised by the program's estimate of its error.

The mean static permittivity is 4.64 ± 0.01. Worked out again, it changes by 0.001 with every frequency raised by 0.05%, as the tests moved the first frozen mode, with its noise added in quadrature; by 0.005 with the Born charges raised by the program's estimate of their error; by 0.005 with ε∞ raised by the program's estimate of its error. In quadrature those give 0.007.

The error bars are numerical, and rounded up. They leave out the functional's own error, which is usually the larger, and all effects of temperature.

```
Our DFT code, r²SCAN, ε∞ and the Born charges: 22 atoms (P-1 at rest), 3×3×2 k-points, 500 eV, 6 s on one NVIDIA H100 GPU
```

## Limits

The static value is harmonic, at 0 K and fixed cell shape, and leaves out any conduction by ions or electrons.
